# Growing a film: the amorphous limit and substrates: MnSn4HN3, polymorph F1

The nominal charges in MnSn4HN3 are Mn +2, Sn +2, H -1 and N -3.

Five copies of S1, of 99 atoms each, were melted in the learned potential at 2000 K, which is superheated and no melting point, and held there for 8 ps. Each liquid was relaxed as it stood, and also cooled from 1500 to 400 K at 34.4 K/ps and then relaxed.

To melt it, the crystal was expanded and heated in steps. The slowest element's mean square displacement in each step, as the median of the five, and then in each held liquid over its second half:
```
1200 K  0.22 Å²
1600 K  0.84 Å²
2000 K  4.83 Å²
in the liquids: 13.5 8.7 13.8 13.8 15.2 Å²
```

Energies in meV/atom at 0 K. Strongest Bragg peak (S1 has 1.00; above 0.5 not counted as a glass). Share of the nominal anions bonded to another one.
```
melt  quench   E - E(S1)  V/V(S1)  Bragg peak  paired anions
   1  at once     +199.8     1.10        0.16           0.50
   2  at once     +183.4     1.08        0.19           0.50
   3  at once     +166.7     1.13        0.21           0.52
   4  at once     +202.2     1.08        0.17           0.52
   5  at once     +166.6     1.09        0.21           0.50
   1  cooled      +119.8     1.05        0.25           0.50
   2  cooled      +119.2     1.04        0.17           0.50
   3  cooled      +127.5     1.10        0.23           0.52
   4  cooled      +124.2     1.09        0.16           0.50
   5  cooled      +119.3     1.06        0.24           0.50
at once: 5 glasses, lowest +166.6, mean +183.7, standard deviation 17.2
cooled: 5 glasses, lowest +119.2, mean +122.0, standard deviation 3.7
```

The samples are small and were cooled in picoseconds, so a real amorphous film would lie lower, and the limit is an upper bound. The standard deviation is between melts, and leaves out the error of the potential. Only lattices were compared, with nothing calculated of the interface or of reactions at it. Matches in large cells often arise by chance.

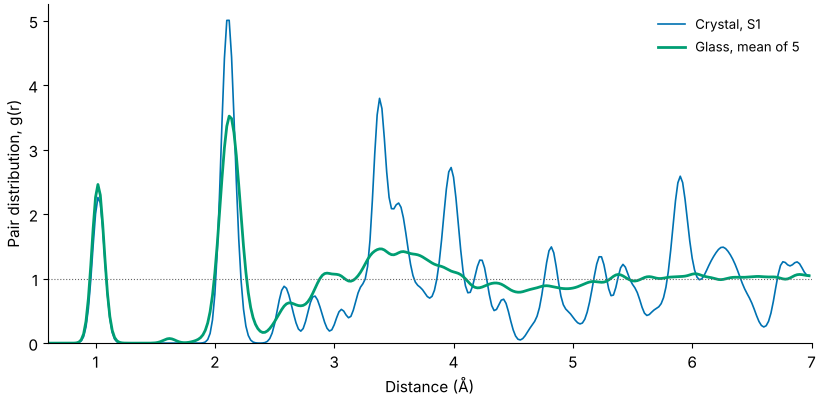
The pair distribution of all atoms in S1 and in the cooled glasses, broadened by 0.05 Å.

Each close polymorph's matches follow. Planes are indexed in the conventional cell on the first line, and a positive strain stretches the film.

```
F1: Pm, a b c 4.857 3.378 9.680, angles 90.0 103.9 90.0, from DFT, at this ordering's positions with shared sites taken as one
substrate  face        film plane  cells, film:substrate  area (Å²)  film's strains (%)
SrTiO3     (1 1 0)     (1 0 0)                       2:3       64.4  -0.08 -1.38
GaP        (1 1 1)     (1 0 0)                       2:5       64.1  -0.67 -1.39
Si         (1 1 1)     (1 0 0)                       2:5       63.9  -0.75 -1.47
CaF2       (1 1 1)     (1 0 0)                       2:5       63.4  -1.15 -1.87
KTaO3      (1 1 0)     (1 0 0)                       2:3       67.3  +2.09 +0.76
GaAs       (1 1 0)     (1 0 0)                       2:3       67.7  +2.42 +1.09
substrates that match: 8 of 29, the first 6 shown
```

```
F2: P1, a b c 6.795 8.848 16.659, angles 98.8 94.9 101.6, from DFT, at this ordering's positions with shared sites taken as one
substrate  face        film plane  cells, film:substrate  area (Å²)  film's strains (%)
Cu         (1 1 1)     (0 1 0)                      1:20      109.8  +0.15 -2.79
GaP        (1 1 1)     (0 0 1)                       2:9      115.3  -0.07 -2.06
Si         (1 1 1)     (0 0 1)                       2:9      115.1  -0.16 -2.14
CaF2       (1 1 1)     (0 0 1)                       2:9      114.2  -0.56 -2.53
Ge         (1 1 0)     (0 0 1)                       2:5      113.0  -1.47 -2.62
GaAs       (1 1 0)     (0 0 1)                       2:5      112.8  -1.55 -2.70
substrates that match: 8 of 29, the first 6 shown
```

```
F3-3: P1, a b c 6.794 8.850 16.722, angles 98.3 96.6 101.6, from DFT
substrate  face        film plane  cells, film:substrate  area (Å²)  film's strains (%)
GaP        (1 1 1)     (0 0 1)                       2:9      115.3  -0.04 -2.07
Cu         (1 1 1)     (0 0 1)                      2:21      115.3  -0.04 -2.07
GaAs       (1 1 0)     (0 1 0)                       1:5      112.8  +2.11 -2.07
Si         (1 1 1)     (0 0 1)                       2:9      115.1  -0.13 -2.16
Ge         (1 1 0)     (0 1 0)                       1:5      113.0  +2.19 -1.99
KTaO3      (1 1 0)     (0 1 0)                       1:5      112.1  +1.78 -2.38
substrates that match: 9 of 29, the first 6 shown
```

```
F3: P1, a b c 6.769 8.764 16.850, angles 98.1 96.1 101.6, from DFT, at this ordering's positions with shared sites taken as one
substrate  face        film plane  cells, film:substrate  area (Å²)  film's strains (%)
GaP        (1 1 1)     (0 0 1)                       2:9      115.3  +0.84 -1.65
Cu         (1 1 1)     (0 0 1)                      2:21      115.3  +0.84 -1.65
Si         (1 1 1)     (0 0 1)                       2:9      115.1  +0.75 -1.73
CaF2       (1 1 1)     (0 0 1)                       2:9      114.2  +0.35 -2.13
Ge         (1 1 0)     (0 0 1)                       2:5      113.0  -0.55 -2.23
GaAs       (1 1 0)     (0 0 1)                       2:5      112.8  -0.63 -2.31
substrates that match: 8 of 29, the first 6 shown
```

```
S1685: P1, a b c 3.294 5.724 18.984, angles 98.1 94.7 90.1, from DFT
substrate  face        film plane  cells, film:substrate  area (Å²)  film's strains (%)
ZnO        (0 0 0 1)   (0 0 1)                       1:2       18.1  -1.90 -2.24
CaF2       (1 1 1)     (0 0 1)                       2:3       38.1  +0.64 +0.29
Si         (1 1 1)     (0 0 1)                       2:3       38.4  +1.04 +0.70
GaP        (1 1 1)     (0 0 1)                       2:3       38.4  +1.13 +0.78
Cu         (1 1 1)     (0 0 1)                       2:7       38.4  +1.13 +0.78
substrates that match: 5 of 29
```

```
S1686: P1, a b c 3.273 5.757 18.789, angles 83.2 89.9 90.0, from DFT
substrate  face        film plane  cells, film:substrate  area (Å²)  film's strains (%)
ZnO        (0 0 0 1)   (0 0 1)                       1:2       18.1  -1.28 -2.80
CaF2       (1 1 1)     (0 0 1)                       2:3       38.1  +1.28 -0.28
Si         (1 1 1)     (0 0 1)                       2:3       38.4  +1.68 +0.12
GaP        (1 1 1)     (0 0 1)                       2:3       38.4  +1.77 +0.21
Cu         (1 1 1)     (0 0 1)                       2:7       38.4  +1.77 +0.21
TiO2       (1 1 0)     (0 0 1)                       2:2       38.3  +2.52 -0.99
substrates that match: 6 of 29
```

```
S1680: P1, a b c 3.319 5.698 18.755, angles 90.7 90.1 90.0, from DFT
substrate  face        film plane  cells, film:substrate  area (Å²)  film's strains (%)
ZnO        (0 0 0 1)   (0 0 1)                       1:2       18.1  -1.80 -2.65
CaF2       (1 1 1)     (0 0 1)                       2:3       38.1  +0.75 -0.13
Si         (1 1 1)     (0 0 1)                       2:3       38.4  +1.15 +0.27
GaP        (1 1 1)     (0 0 1)                       2:3       38.4  +1.24 +0.36
Cu         (1 1 1)     (0 0 1)                       2:7       38.4  +1.24 +0.36
substrates that match: 5 of 29
```

```
S2103: P1, a b c 3.182 12.445 14.957, angles 70.7 89.9 83.0, from DFT
substrate  face        film plane  cells, film:substrate  area (Å²)  film's strains (%)
TiO2       (1 1 0)     (0 1 0)                       2:5       95.6  +1.84 -1.34
MgF2       (1 1 0)     (0 1 0)                       2:5       98.4  +2.11 +1.28
AlN        (0 0 0 1)   (0 1 1)                      2:12      100.0  +1.27 -2.55
LiF        (0 0 1)     (0 1 1)                      2:13      102.8  +2.85 -1.31
substrates that match: 4 of 29
```

Those substrates' conventional cells, in Å, as relaxed in r²SCAN+rVV10:
```
SrTiO3   Pm-3m     3.897 3.897 3.897
GaP      F-43m     5.439 5.439 5.439
Si       Fd-3m     5.434 5.434 5.434
CaF2     Fm-3m     5.413 5.413 5.413
KTaO3    Pm-3m     3.982 3.982 3.982
GaAs     F-43m     5.649 5.649 5.649
Cu       Fm-3m     3.561 3.561 3.561
Ge       Fd-3m     5.654 5.654 5.654
ZnO      P6_3mc    3.231 3.231 5.201
TiO2     P4_2/mnm  4.583 4.583 2.951
MgF2     P4_2/mnm  4.595 4.595 3.030
AlN      P6_3mc    3.101 3.101 4.969
LiF      Fm-3m     3.977 3.977 3.977
```
